# Polymorphs under pressure: ZrTa2In3F23, polymorph F2

DFT here is VASP in r²SCAN+rVV10.

The nominal charges in ZrTa2In3F23 are Zr +4, Ta +5, In +3 and F -1.

## The polymorphs of ZrTa2In3F23 under pressure

Pressure favours the denser polymorph, since its free energy rises at a rate equal to its volume. All are counted from F2, which has the lowest free energy at 300 K among those calculated in DFT, though it need not have the lowest static energy. To first order, one that lies ΔF above it and differs in volume by ΔV overtakes it at P = −ΔF/ΔV, where one GPa times one Å³ is 6.2415 meV. The static energy ΔE gives a second estimate, without vibrations or the orderings' entropy.

No new runs are needed for this. A static energy is that of the polymorph's lowest state, as it was relaxed for the ranking in r²SCAN+rVV10, with no spin–orbit coupling, and a volume is the mean over its states by their shares at 300 K. The free energies are those of the polymorphs' ranking, which adds the learned potential's harmonic vibrations and the orderings' entropy to DFT's energies. A relaxation settles a volume only roughly, so a ΔV within a chosen 0.5%, here 0.069 Å³/atom, is taken to leave the crossing unresolved.

| polymorph | volume (Å³/atom) | ΔV (Å³/atom) | ΔF at 300 K (meV/atom) | static ΔE (meV/atom) | crossing at 300 K (GPa) | static crossing (GPa) |
| --- | --- | --- | --- | --- | --- | --- |
| F2 | 13.764 | 0.000 | 0.00 | 0.00 | — | — |
| F1 | 14.104 | +0.340 | +0.18 | +0.01 | none | none |
| S6 | 14.063 | +0.299 | +1.63 | +1.94 | none | none |
| F3 | 14.412 | +0.648 | +2.26 | +2.20 | none | none |
| S17 | 13.993 | +0.229 | +2.35 | +2.17 | none | none |
| S13 | 13.992 | +0.228 | +2.47 | +2.42 | none | none |
| S12 | 14.205 | +0.441 | +2.67 | +3.56 | none | none |
| S18 | 14.111 | +0.347 | +2.81 | +2.61 | none | none |
| S127 | 12.838 | -0.926 | +3.40 | -4.41 | 0.59 | already lower |
| S34 | 14.252 | +0.488 | +3.42 | +4.21 | none | none |
| S66 | 13.906 | +0.142 | +3.98 | +4.96 | none | none |
| S57 | 14.036 | +0.272 | +4.57 | +5.44 | none | none |
| S218 | 12.265 | -1.499 | +4.99 | -6.15 | 0.53 | already lower |
| S906 | 13.784 | +0.020 | +14.87 | +11.49 | unresolved | unresolved |

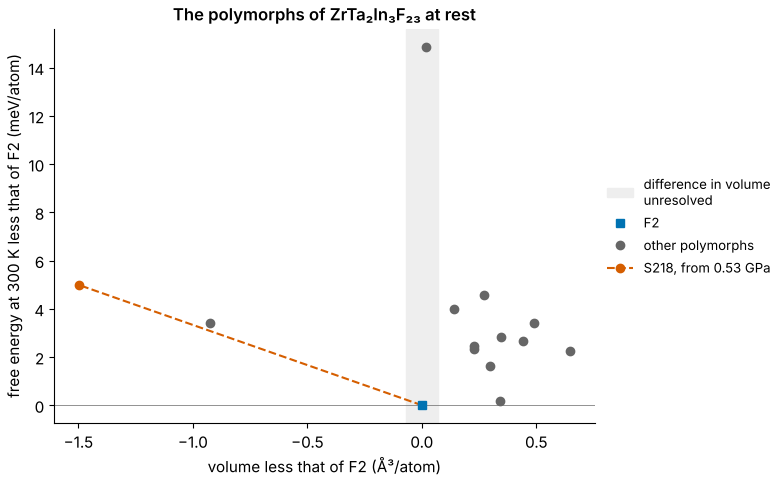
Each polymorph's free energy at 300 K against its static volume, both counted from those of F2. Pressure favours the points to the left. A dashed line leads to each polymorph that takes over, and its steepness is proportional to the pressure at which it does.

First order neglects that two polymorphs may compress differently, so it holds only at a pressure that is small beside the bulk modulus. That of F2, as Reuss's bound from its elastic tensor, is 21.3 GPa, and the order is followed to a fifth of it, 4.3 GPa. At 300 K, S218 takes over from F2 at 4.99/(1.499 × 6.2415) = 0.53 GPa. Moving their difference in volume by 0.069 either way makes that 0.51 to 0.56 GPa, and each meV per atom of error in their free energies moves it by 0.11 GPa.

### How far to trust it

The thermal terms are the learned potential's and harmonic, which is poor for a polymorph with soft modes, and nothing here measures their error. The volumes are static ones at rest, so thermal expansion is left out. Only polymorphs that were calculated in DFT are compared, so a denser one that is high at rest would be missed, and so would decomposition into other compounds.
